# Phonon polaritons: Au5I4Cl, polymorph F1

The nominal charges in Au5I4Cl are Au +1, I -1 and Cl -1.

## Ordering F1-219 (P1)

It stands for 35% of the polymorph at 300 K. Its modes are its own, so what follows isn't averaged with other orderings.

The modes are from r²SCAN+rVV10, and the response to a field from r²SCAN, in our DFT code.

Light and a polar vibration of the same frequency mix into a phonon polariton. Its wave vector is k = 2πν√ε(ν), where ε(ν) is ε∞ plus each mode's S/(ν₀² − ν²). The strengths S follow from the Born charges and the modes, and are printed in the log of the infrared spectrum.

With ε∞ of 6.662, 6.656 and 5.636 along x, y and z, and without damping, these give the following. A dash marks a negative permittivity, at which no wave travels. Only the diagonal is used, which is approximate in a crystal of this low symmetry.

| cm⁻¹ | ε xx | ε yy | ε zz | k/2π along x, y, z's fields (cm⁻¹) |
| --- | --- | --- | --- | --- |
| 5.4 | 8.15 | 8.14 | 5.97 | 15 15 13 |
| 10.4 | 8.20 | 8.19 | 5.97 | 30 30 25 |
| 15.4 | 8.28 | 8.28 | 5.98 | 44 44 38 |
| 20.4 | 8.39 | 8.37 | 6.00 | 59 59 50 |
| 25.4 | 8.64 | 8.64 | 6.10 | 75 75 63 |
| 30.4 | 8.99 | 8.96 | 6.04 | 91 91 75 |
| 35.4 | 9.97 | 9.60 | 6.07 | 112 110 87 |
| 40.4 | 11.24 | 11.25 | 5.66 | 135 135 96 |
| 45.4 | 13.83 | 17.84 | 5.99 | 169 192 111 |
| 50.4 | 6.94 | 4.22 | 5.98 | 133 104 123 |
| 55.4 | 3.70 | 5.66 | 6.19 | 106 132 138 |
| 60.4 | -2.33 | -59.14 | -23.52 | – – – |
| 65.4 | 5.96 | 5.63 | 5.68 | 160 155 156 |
| 70.4 | 6.39 | 6.29 | 4.79 | 178 177 154 |
| 75.4 | 6.77 | 6.59 | 5.34 | 196 194 174 |
| 80.4 | 7.03 | 6.88 | 5.60 | 213 211 190 |
| 85.4 | 7.65 | 7.33 | 5.70 | 236 231 204 |
| 90.4 | 9.41 | 8.31 | 5.75 | 277 261 217 |
| 95.4 | 1.88 | 16.53 | 5.79 | 131 388 230 |
| 100.4 | 4.85 | 4.35 | 5.80 | 221 209 242 |
| 105.4 | 5.73 | 5.65 | 5.83 | 252 251 254 |
| 110.4 | 6.10 | 6.09 | 5.85 | 273 272 267 |
| 115.4 | 6.07 | 5.08 | 5.71 | 284 260 276 |
| 120.4 | 6.43 | 6.40 | 5.88 | 305 305 292 |
| 125.4 | 6.54 | 6.46 | 5.88 | 321 319 304 |
| 130.4 | 6.67 | 6.63 | 5.88 | 337 336 316 |
| 135.4 | 6.81 | 6.79 | 5.93 | 353 353 330 |
| 140.4 | 7.08 | 7.04 | 5.95 | 374 373 342 |
| 145.4 | 8.24 | 8.72 | 6.02 | 418 429 357 |
| 150.4 | 7.29 | 6.61 | 6.00 | 406 387 369 |
| 155.4 | 6.09 | 6.54 | 6.03 | 383 397 382 |
| 160.4 | 6.74 | 6.93 | 6.09 | 417 422 396 |
| 165.4 | 7.47 | 7.57 | 6.15 | 452 455 410 |
| 170.4 | 4.01 | 1.41 | 6.21 | 341 202 425 |
| 175.4 | 6.32 | 6.31 | 6.39 | 441 440 443 |
| 180.4 | 8.18 | 19.64 | 7.06 | 516 800 479 |
| 185.4 | 3.20 | 5.93 | 7.37 | 332 452 503 |
| 190.4 | 6.35 | 7.44 | 7.27 | 480 519 513 |
| 195.4 | 6.57 | 6.63 | 3.84 | 501 503 383 |
| 200.4 | 6.75 | 6.84 | 3.59 | 521 524 380 |
| 205.4 | 7.53 | 7.41 | 4.82 | 564 559 451 |
| 210.4 | -3.80 | 8.81 | 5.17 | – 625 478 |
| 215.4 | 2.65 | 3.50 | 5.35 | 351 403 498 |
| 220.4 | 5.52 | 5.42 | 5.46 | 518 513 515 |
| 225.4 | 5.90 | 5.84 | 5.55 | 548 545 531 |
| 230.4 | 6.07 | 6.03 | 5.62 | 568 566 546 |
| 235.4 | 6.17 | 6.14 | 5.68 | 585 583 561 |
| 240.4 | 6.24 | 6.21 | 5.74 | 600 599 576 |
| 245.4 | 6.29 | 6.27 | 5.80 | 615 614 591 |
| 250.4 | 6.33 | 6.31 | 5.87 | 630 629 607 |
| 255.4 | 6.36 | 6.34 | 5.96 | 644 643 623 |
| 260.4 | 6.38 | 6.37 | 6.08 | 658 657 642 |
| 265.4 | 6.40 | 6.39 | 6.26 | 672 671 664 |
| 270.4 | 6.42 | 6.41 | 6.59 | 685 685 694 |
| 275.4 | 6.44 | 6.43 | 7.44 | 699 698 751 |
| 280.4 | 6.45 | 6.47 | 17.86 | 712 713 1185 |
| 285.4 | 6.46 | 6.45 | 0.47 | 726 725 196 |
| 290.4 | 6.48 | 6.46 | 4.06 | 739 738 585 |
| 295.4 | 6.49 | 6.47 | 4.65 | 752 752 637 |
| 300.4 | 6.49 | 6.48 | 4.91 | 766 765 665 |
| 305.4 | 6.50 | 6.49 | 5.05 | 779 778 687 |
| 310.4 | 6.51 | 6.50 | 5.15 | 792 791 704 |
| 315.4 | 6.52 | 6.51 | 5.22 | 805 805 721 |
| 320.4 | 6.52 | 6.51 | 5.27 | 818 818 736 |
| 325.4 | 6.53 | 6.52 | 5.31 | 832 831 750 |
| 330.4 | 6.54 | 6.53 | 5.34 | 845 844 764 |
| 335.4 | 6.54 | 6.53 | 5.37 | 858 857 777 |
| 340.4 | 6.54 | 6.54 | 5.39 | 871 870 790 |
| 345.4 | 6.55 | 6.54 | 5.41 | 884 883 803 |
| 350.4 | 6.55 | 6.55 | 5.42 | 897 896 816 |
| 355.4 | 6.56 | 6.55 | 5.44 | 910 910 829 |

Where some of the whole tensor's principal values are negative and others positive the crystal is hyperbolic, and guides light on cones. These are the ranges over which the number of negative values stays the same, leaving out those narrower than 3 cm⁻¹:

| From (cm⁻¹) | To (cm⁻¹) | Signs |
| --- | --- | --- |

A flat face binds a surface polariton near where ε rises through −1, and a small sphere resonates where it rises through −2. Taking each axis as if it were isotropic, and leaving out crossings that lie within 1 cm⁻¹ of a mode with strength along that axis:

| Axis | ε = −1 (cm⁻¹) | ε = −2 (cm⁻¹) |
| --- | --- | --- |
| x | 95 | – |
| y | – | – |
| z | – | – |

With a break of under 0.5 cm⁻¹ taken as none, the widest band in which ε is under −1 is 48.0–49.5 cm⁻¹ along x and 47.4–49.6 cm⁻¹ along y. Such a band can end within 1 cm⁻¹ of a mode, and so at a crossing that the table leaves out.

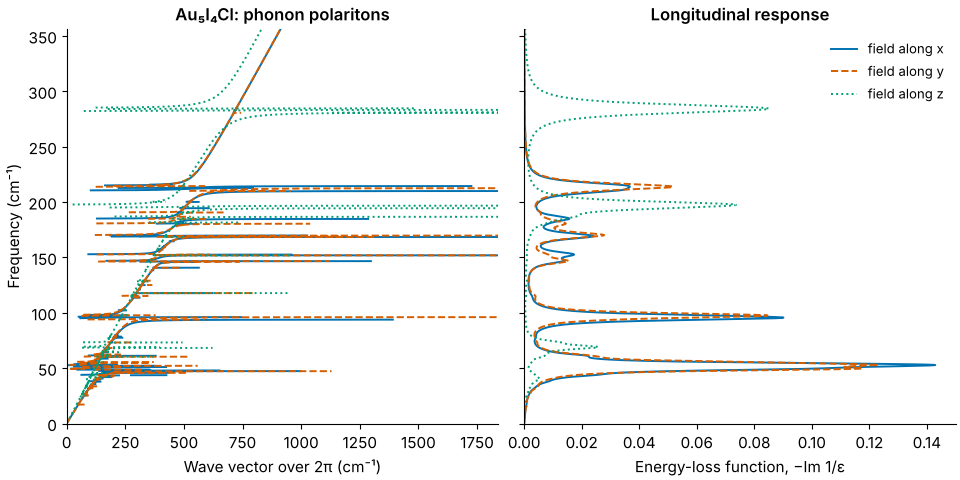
Left: the dispersion of light in ordering F1-219 (P1), without damping, for a field along each Cartesian axis. No wave travels where a curve is missing. Right: the energy-loss function with the assumed widths, which peaks at the longitudinal frequencies.

## Ordering F1-58 (P1)

It stands for 33% of the polymorph at 300 K. Its modes are its own, so what follows isn't averaged with other orderings.

The modes are from r²SCAN+rVV10, and the response to a field from r²SCAN, in our DFT code.

Light and a polar vibration of the same frequency mix into a phonon polariton. Its wave vector is k = 2πν√ε(ν), where ε(ν) is ε∞ plus each mode's S/(ν₀² − ν²). The strengths S follow from the Born charges and the modes, and are printed in the log of the infrared spectrum.

With ε∞ of 6.694, 6.593 and 5.624 along x, y and z, and without damping, these give the following. A dash marks a negative permittivity, at which no wave travels. Only the diagonal is used, which is approximate in a crystal of this low symmetry.

| cm⁻¹ | ε xx | ε yy | ε zz | k/2π along x, y, z's fields (cm⁻¹) |
| --- | --- | --- | --- | --- |
| 5.4 | 8.16 | 8.11 | 5.95 | 15 15 13 |
| 10.4 | 8.20 | 8.16 | 5.95 | 30 30 25 |
| 15.4 | 8.28 | 8.25 | 5.96 | 44 44 38 |
| 20.4 | 8.36 | 8.36 | 5.97 | 59 59 50 |
| 25.4 | 8.86 | 8.59 | 5.99 | 76 74 62 |
| 30.4 | 8.84 | 8.93 | 6.01 | 90 91 75 |
| 35.4 | 9.34 | 9.57 | 5.96 | 108 110 86 |
| 40.4 | 9.87 | 10.89 | 6.04 | 127 133 99 |
| 45.4 | 12.25 | -31.82 | 5.40 | 159 – 105 |
| 50.4 | 6.18 | -1.69 | 5.98 | 125 – 123 |
| 55.4 | 7.06 | 3.14 | 6.16 | 147 98 137 |
| 60.4 | 4.84 | 4.87 | 6.11 | 133 133 149 |
| 65.4 | 3.83 | 5.28 | 2.92 | 128 150 112 |
| 70.4 | 6.63 | 6.02 | 4.75 | 181 173 153 |
| 75.4 | -0.35 | 4.05 | 4.34 | – 152 157 |
| 80.4 | 7.33 | 6.50 | 5.60 | 218 205 190 |
| 85.4 | 8.38 | 6.88 | 5.69 | 247 224 204 |
| 90.4 | 12.06 | 7.61 | 5.74 | 314 249 217 |
| 95.4 | 2.27 | 7.93 | 5.79 | 144 269 230 |
| 100.4 | 4.38 | 4.51 | 5.80 | 210 213 242 |
| 105.4 | 5.55 | 5.87 | 5.82 | 248 255 254 |
| 110.4 | 5.92 | 6.22 | 5.84 | 269 275 267 |
| 115.4 | 6.19 | 6.28 | 5.86 | 287 289 279 |
| 120.4 | 6.37 | 6.46 | 5.95 | 304 306 294 |
| 125.4 | 6.49 | 6.56 | 5.85 | 320 321 303 |
| 130.4 | 6.66 | 6.65 | 5.88 | 337 336 316 |
| 135.4 | 6.94 | 6.80 | 5.91 | 357 353 329 |
| 140.4 | 7.09 | 6.89 | 5.95 | 374 369 342 |
| 145.4 | 7.84 | 7.09 | 5.92 | 407 387 354 |
| 150.4 | 2.65 | 6.48 | 6.01 | 245 383 369 |
| 155.4 | 6.28 | 6.47 | 6.01 | 389 395 381 |
| 160.4 | 8.24 | 6.86 | 6.07 | 460 420 395 |
| 165.4 | 5.69 | 7.03 | 6.13 | 395 438 410 |
| 170.4 | 6.30 | 7.25 | 6.26 | 428 459 426 |
| 175.4 | 6.93 | -22.80 | 5.12 | 462 – 397 |
| 180.4 | 6.19 | 6.35 | 6.53 | 449 454 461 |
| 185.4 | 6.56 | 7.09 | 7.05 | 475 494 492 |
| 190.4 | 6.32 | 6.10 | 6.49 | 478 470 485 |
| 195.4 | 6.94 | 6.95 | 14.53 | 515 515 745 |
| 200.4 | 6.65 | 6.98 | 2.60 | 517 530 323 |
| 205.4 | 6.99 | 7.98 | 4.72 | 543 580 446 |
| 210.4 | 9.09 | 21.09 | 5.14 | 634 966 477 |
| 215.4 | 4.54 | 3.49 | 5.33 | 459 402 497 |
| 220.4 | 5.83 | 5.22 | 5.43 | 532 504 513 |
| 225.4 | 6.10 | 5.66 | 5.52 | 557 536 530 |
| 230.4 | 6.22 | 5.88 | 5.60 | 575 559 545 |
| 235.4 | 6.29 | 6.01 | 5.66 | 591 577 560 |
| 240.4 | 6.34 | 6.09 | 5.72 | 605 593 575 |
| 245.4 | 6.38 | 6.16 | 5.78 | 620 609 590 |
| 250.4 | 6.41 | 6.20 | 5.85 | 634 624 606 |
| 255.4 | 6.43 | 6.24 | 5.93 | 648 638 622 |
| 260.4 | 6.45 | 6.27 | 6.05 | 661 652 640 |
| 265.4 | 6.47 | 6.30 | 6.21 | 675 666 662 |
| 270.4 | 6.48 | 6.32 | 6.51 | 689 680 690 |
| 275.4 | 6.50 | 6.34 | 7.22 | 702 694 740 |
| 280.4 | 6.51 | 6.36 | 15.57 | 715 707 1106 |
| 285.4 | 6.52 | 6.37 | 4.43 | 729 721 601 |
| 290.4 | 6.53 | 6.39 | 3.22 | 742 734 521 |
| 295.4 | 6.53 | 6.40 | 4.43 | 755 747 622 |
| 300.4 | 6.54 | 6.41 | 4.80 | 768 760 658 |
| 305.4 | 6.55 | 6.42 | 4.98 | 782 774 682 |
| 310.4 | 6.56 | 6.43 | 5.10 | 795 787 701 |
| 315.4 | 6.56 | 6.44 | 5.18 | 808 800 718 |
| 320.4 | 6.57 | 6.44 | 5.24 | 821 813 733 |
| 325.4 | 6.57 | 6.45 | 5.28 | 834 826 748 |
| 330.4 | 6.58 | 6.46 | 5.31 | 847 839 762 |
| 335.4 | 6.58 | 6.46 | 5.34 | 860 853 775 |
| 340.4 | 6.59 | 6.47 | 5.37 | 874 866 789 |
| 345.4 | 6.59 | 6.47 | 5.39 | 887 879 802 |
| 350.4 | 6.59 | 6.48 | 5.40 | 900 892 815 |
| 355.4 | 6.60 | 6.48 | 5.42 | 913 905 827 |
| 360.4 | 6.60 | 6.49 | 5.43 | 926 918 840 |

Where some of the whole tensor's principal values are negative and others positive the crystal is hyperbolic, and guides light on cones. These are the ranges over which the number of negative values stays the same, leaving out those narrower than 3 cm⁻¹:

| From (cm⁻¹) | To (cm⁻¹) | Signs |
| --- | --- | --- |

A flat face binds a surface polariton near where ε rises through −1, and a small sphere resonates where it rises through −2. Taking each axis as if it were isotropic, and leaving out crossings that lie within 1 cm⁻¹ of a mode with strength along that axis:

| Axis | ε = −1 (cm⁻¹) | ε = −2 (cm⁻¹) |
| --- | --- | --- |
| x | 95 | 94 |
| y | 212 | – |
| z | 197 | – |

With a break of under 0.5 cm⁻¹ taken as none, the widest band in which ε is under −1 is 47.0–49.1 cm⁻¹ along x, 47.0–50.5 cm⁻¹ along y and 196.4–197.5 cm⁻¹ along z. Such a band can end within 1 cm⁻¹ of a mode, and so at a crossing that the table leaves out.

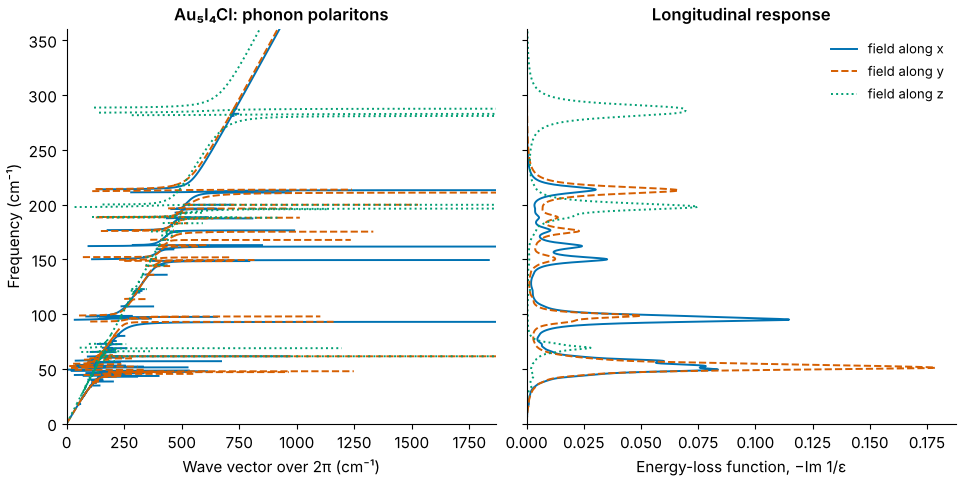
Left: the dispersion of light in ordering F1-58 (P1), without damping, for a field along each Cartesian axis. No wave travels where a curve is missing. Right: the energy-loss function with the assumed widths, which peaks at the longitudinal frequencies.

The widest ranges over which it is hyperbolic without a break, on a grid with steps of 0.06 cm⁻¹, are 47–51 cm⁻¹.

## Ordering F1-128 (P1)

It stands for 19% of the polymorph at 300 K. Its modes are its own, so what follows isn't averaged with other orderings.

The modes are from r²SCAN+rVV10, and the response to a field from r²SCAN, in our DFT code.

Light and a polar vibration of the same frequency mix into a phonon polariton. Its wave vector is k = 2πν√ε(ν), where ε(ν) is ε∞ plus each mode's S/(ν₀² − ν²). The strengths S follow from the Born charges and the modes, and are printed in the log of the infrared spectrum.

With ε∞ of 6.651, 6.618 and 5.627 along x, y and z, and without damping, these give the following. A dash marks a negative permittivity, at which no wave travels. Only the diagonal is used, which is approximate in a crystal of this low symmetry.

| cm⁻¹ | ε xx | ε yy | ε zz | k/2π along x, y, z's fields (cm⁻¹) |
| --- | --- | --- | --- | --- |
| 5.4 | 8.19 | 8.09 | 5.95 | 15 15 13 |
| 10.4 | 8.24 | 8.13 | 5.95 | 30 30 25 |
| 15.4 | 8.33 | 8.22 | 5.96 | 44 44 38 |
| 20.4 | 8.43 | 8.31 | 5.97 | 59 59 50 |
| 25.4 | 8.71 | 8.52 | 6.02 | 75 74 62 |
| 30.4 | 9.36 | 8.86 | 6.42 | 93 90 77 |
| 35.4 | 9.45 | 9.55 | 6.01 | 109 109 87 |
| 40.4 | 11.10 | 10.26 | 5.94 | 135 129 98 |
| 45.4 | 12.18 | 9.09 | 5.83 | 158 137 110 |
| 50.4 | 1.18 | 4.38 | 6.03 | 55 105 124 |
| 55.4 | 6.20 | 7.13 | 6.42 | 138 148 140 |
| 60.4 | 4.40 | 0.39 | 4.71 | 127 38 131 |
| 65.4 | 5.54 | 5.73 | 5.28 | 154 157 150 |
| 70.4 | 6.23 | 6.31 | 6.69 | 176 177 182 |
| 75.4 | 6.46 | 6.71 | 5.24 | 192 195 173 |
| 80.4 | 6.81 | 7.06 | 5.59 | 210 214 190 |
| 85.4 | 7.22 | 7.69 | 5.69 | 229 237 204 |
| 90.4 | 8.09 | 10.14 | 5.75 | 257 288 217 |
| 95.4 | 11.80 | 4.54 | 5.78 | 328 203 229 |
| 100.4 | 3.82 | 5.01 | 5.78 | 196 225 241 |
| 105.4 | 5.58 | 5.73 | 5.81 | 249 252 254 |
| 110.4 | 6.09 | 6.08 | 5.84 | 272 272 267 |
| 115.4 | 6.05 | 6.29 | 5.80 | 284 289 278 |
| 120.4 | 6.35 | 6.39 | 5.85 | 304 304 291 |
| 125.4 | 6.51 | 6.53 | 5.87 | 320 320 304 |
| 130.4 | 6.63 | 6.64 | 5.90 | 336 336 317 |
| 135.4 | 6.78 | 6.76 | 5.92 | 352 352 329 |
| 140.4 | 6.99 | 6.96 | 5.98 | 371 370 343 |
| 145.4 | 7.21 | 7.76 | 5.98 | 390 405 355 |
| 150.4 | 10.71 | 7.73 | 6.00 | 492 418 368 |
| 155.4 | 5.99 | 5.82 | 6.02 | 380 375 381 |
| 160.4 | 6.78 | 6.71 | 6.08 | 418 416 396 |
| 165.4 | 8.77 | 7.68 | 6.16 | 490 458 410 |
| 170.4 | 5.74 | 4.76 | 6.23 | 408 372 425 |
| 175.4 | 6.35 | 6.29 | 6.41 | 442 440 444 |
| 180.4 | 6.71 | 6.82 | 6.67 | 467 471 466 |
| 185.4 | 6.04 | 5.03 | 8.49 | 456 416 540 |
| 190.4 | 6.63 | 6.20 | -13.07 | 490 474 – |
| 195.4 | 6.00 | 6.58 | 11.38 | 479 501 659 |
| 200.4 | 11.49 | 25.89 | 14.70 | 679 1020 768 |
| 205.4 | 7.54 | 7.81 | 4.74 | 564 574 447 |
| 210.4 | 11.43 | 5.31 | 5.13 | 711 485 477 |
| 215.4 | 4.96 | 3.93 | 5.33 | 480 427 497 |
| 220.4 | 5.43 | 5.49 | 5.41 | 514 516 513 |
| 225.4 | 5.88 | 5.86 | 5.51 | 546 546 529 |
| 230.4 | 6.06 | 6.03 | 5.58 | 567 566 544 |
| 235.4 | 6.16 | 6.12 | 5.64 | 584 583 559 |
| 240.4 | 6.23 | 6.19 | 5.70 | 600 598 574 |
| 245.4 | 6.28 | 6.24 | 5.76 | 615 613 589 |
| 250.4 | 6.32 | 6.28 | 5.83 | 629 627 604 |
| 255.4 | 6.35 | 6.31 | 5.91 | 644 642 621 |
| 260.4 | 6.37 | 6.34 | 6.02 | 657 655 639 |
| 265.4 | 6.40 | 6.36 | 6.18 | 671 669 660 |
| 270.4 | 6.41 | 6.38 | 6.47 | 685 683 688 |
| 275.4 | 6.43 | 6.39 | 7.19 | 698 696 739 |
| 280.4 | 6.45 | 6.42 | 17.03 | 712 710 1157 |
| 285.4 | 6.45 | 6.42 | 2.78 | 725 723 476 |
| 290.4 | 6.47 | 6.43 | 3.91 | 738 736 574 |
| 295.4 | 6.48 | 6.44 | 4.62 | 752 750 635 |
| 300.4 | 6.49 | 6.45 | 4.90 | 765 763 665 |
| 305.4 | 6.49 | 6.46 | 5.05 | 778 776 686 |
| 310.4 | 6.50 | 6.46 | 5.15 | 791 789 704 |
| 315.4 | 6.51 | 6.47 | 5.22 | 805 802 720 |
| 320.4 | 6.51 | 6.48 | 5.27 | 818 815 735 |
| 325.4 | 6.52 | 6.48 | 5.31 | 831 829 750 |
| 330.4 | 6.53 | 6.49 | 5.34 | 844 842 763 |
| 335.4 | 6.53 | 6.49 | 5.36 | 857 855 777 |
| 340.4 | 6.54 | 6.50 | 5.39 | 870 868 790 |
| 345.4 | 6.54 | 6.50 | 5.40 | 883 881 803 |
| 350.4 | 6.54 | 6.51 | 5.42 | 896 894 816 |
| 355.4 | 6.55 | 6.51 | 5.43 | 909 907 828 |

Where some of the whole tensor's principal values are negative and others positive the crystal is hyperbolic, and guides light on cones. These are the ranges over which the number of negative values stays the same, leaving out those narrower than 3 cm⁻¹:

| From (cm⁻¹) | To (cm⁻¹) | Signs |
| --- | --- | --- |

A flat face binds a surface polariton near where ε rises through −1, and a small sphere resonates where it rises through −2. Taking each axis as if it were isotropic, and leaving out crossings that lie within 1 cm⁻¹ of a mode with strength along that axis:

| Axis | ε = −1 (cm⁻¹) | ε = −2 (cm⁻¹) |
| --- | --- | --- |
| x | – | – |
| y | 94 | – |
| z | 198 | 198 |

With a break of under 0.5 cm⁻¹ taken as none, the widest band in which ε is under −1 is 47.3–49.7 cm⁻¹ along y and 196.7–197.9 cm⁻¹ along z. Such a band can end within 1 cm⁻¹ of a mode, and so at a crossing that the table leaves out.

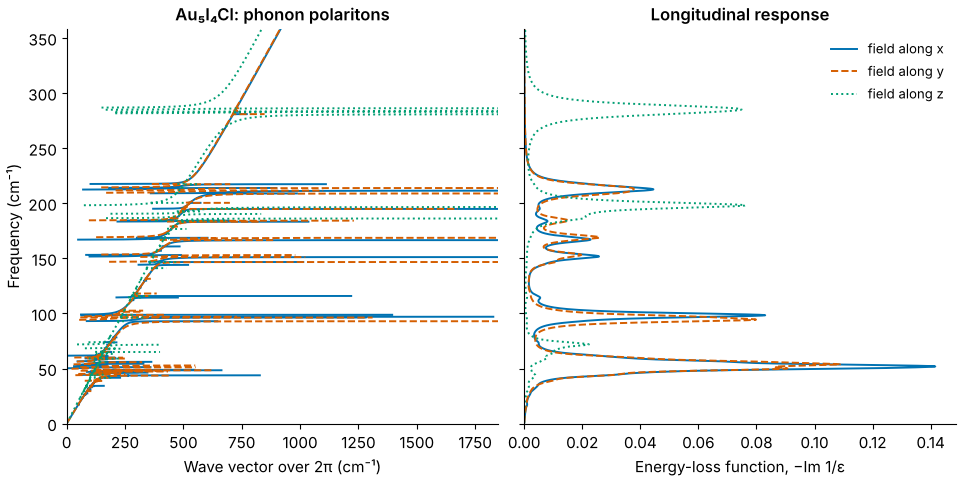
Left: the dispersion of light in ordering F1-128 (P1), without damping, for a field along each Cartesian axis. No wave travels where a curve is missing. Right: the energy-loss function with the assumed widths, which peaks at the longitudinal frequencies.

Further known sources of error: a numerical error that none of the above covers.
